# Inelastic neutron scattering: CsRbAgBrF2, polymorph F1

The nominal charges in CsRbAgBrF2 are Cs +1, Rb +1, Ag +1, Br -1 and F -1.

The phonons here are calculated in the learned interatomic potential that was used for the structure search.

A neutron that creates a phonon loses that phonon's energy, so the scattering at each momentum transfer Q maps the spectrum. For one mode of angular frequency ω and eigenvector e, the strength is |Σ b·exp(−Q·U·Q/2)·(Q·e)/√m|²·(n + 1)·ħ/(2ω). Σ runs over the primitive cell's N atoms, b is the natural element's coherent scattering length in pymatgen's table, U the atom's mean square displacement, m its mass and n the mode's occupation. The dynamical matrix is taken at Q with the atoms' positions in its phases, so e already holds the phase factor through which the atoms interfere. S(Q, E) is the sum of the strengths in an energy bin, averaged over the directions of Q, and divided by N and by the bin's width. Modes under 0.1 THz are left out.

Polymorph F1's values are those of ordering S1 (Pmmn, 12 atoms) alone. It stands for 97% of the weight at 300 K, which is its own and that of any other orderings that weren't calculated and are assigned to it. It is periodic, so disorder among the sites isn't included.

## Polymorph F1

The phonons are the learned potential's, from a supercell of 240 atoms. In each of 40 shells of Q, 0.25 1/Å thick, 100 vectors were drawn at random. The table gives S(Q, E) in thousandths of fm² per meV and atom, averaged over ranges of Q in 1/Å. Empty rows are skipped. Below the optical modes the scattering comes from few of the vectors, and is the least sure. Warming fills the low modes, but its thermal factor also weakens every one-phonon line, so the warm spectrum can lie under the cold one at high energies.

| Energy (meV) | 20 K, Q 0 to 2 | 20 K, Q 2 to 4 | 20 K, Q 4 to 6 | 20 K, Q 6 to 8 | 20 K, Q 8 to 10 | 300 K, Q 2 to 10 |
| --- | --- | --- | --- | --- | --- | --- |
| 0.0 to 1.0 | 0.3 | 15.4 | 34.5 | 22.8 | 6.1 | 132.5 |
| 1.0 to 2.0 | 1.2 | 37.0 | 64.8 | 87.8 | 102.5 | 297.8 |
| 2.0 to 3.0 | 2.4 | 35.7 | 73.5 | 157.5 | 263.2 | 360.1 |
| 3.0 to 4.0 | 5.4 | 75.8 | 206.8 | 335.7 | 507.2 | 619.0 |
| 4.0 to 5.0 | 10.9 | 131.1 | 298.9 | 535.9 | 768.4 | 782.8 |
| 5.0 to 6.0 | 10.5 | 119.4 | 287.3 | 553.7 | 788.7 | 654.3 |
| 6.0 to 7.0 | 6.3 | 85.0 | 200.6 | 384.1 | 546.7 | 414.0 |
| 7.0 to 8.1 | 9.3 | 77.0 | 207.1 | 358.1 | 523.7 | 390.3 |
| 8.1 to 9.1 | 7.8 | 78.8 | 202.1 | 350.4 | 525.9 | 361.4 |
| 9.1 to 10.1 | 3.9 | 39.4 | 86.2 | 160.3 | 231.1 | 159.4 |
| 10.1 to 11.1 | 1.8 | 16.5 | 47.9 | 73.7 | 94.1 | 71.7 |
| 11.1 to 12.1 | 2.5 | 23.0 | 67.8 | 106.4 | 156.9 | 96.7 |
| 12.1 to 13.1 | 6.9 | 53.3 | 131.2 | 235.8 | 328.7 | 191.6 |
| 13.1 to 14.1 | 1.8 | 15.5 | 39.9 | 70.8 | 108.4 | 56.9 |
| 14.1 to 15.1 | 4.3 | 37.0 | 91.1 | 114.9 | 192.7 | 93.2 |
| 15.1 to 16.1 | 9.7 | 56.2 | 139.5 | 227.6 | 302.4 | 146.9 |
| 16.1 to 17.1 | 17.0 | 100.9 | 255.9 | 452.2 | 649.4 | 270.5 |
| 17.1 to 18.1 | 5.4 | 31.7 | 83.2 | 128.0 | 184.6 | 75.6 |
| 18.1 to 19.1 | 4.5 | 25.9 | 54.3 | 119.3 | 151.6 | 59.3 |
| 19.1 to 20.1 | 6.4 | 38.2 | 103.3 | 174.2 | 227.8 | 91.6 |
| 20.1 to 21.1 | 4.9 | 28.9 | 66.1 | 105.0 | 144.3 | 58.1 |
| 21.1 to 22.1 | 5.3 | 29.5 | 72.1 | 134.1 | 170.9 | 63.5 |
| 22.1 to 23.2 | 5.2 | 27.2 | 74.4 | 122.9 | 165.5 | 59.8 |
| 23.2 to 24.2 | 2.9 | 15.2 | 34.5 | 48.5 | 72.8 | 26.7 |
| 24.2 to 25.2 | 1.9 | 10.0 | 21.0 | 34.9 | 54.1 | 17.7 |
| 25.2 to 26.2 | 0.5 | 1.3 | 3.4 | 5.6 | 7.9 | 2.7 |
| 27.2 to 28.2 | 0.2 | 1.4 | 3.5 | 5.3 | 9.8 | 2.9 |
| 28.2 to 29.2 | 1.6 | 13.4 | 31.0 | 48.0 | 77.8 | 25.4 |
| 29.2 to 30.2 | 1.8 | 13.3 | 27.6 | 51.0 | 65.0 | 23.6 |
| 30.2 to 31.2 | 1.5 | 7.3 | 26.8 | 47.6 | 59.5 | 19.7 |
| 31.2 to 32.2 | 1.7 | 8.1 | 24.9 | 42.6 | 63.1 | 19.3 |
| 32.2 to 33.2 | 0.6 | 4.5 | 12.2 | 22.8 | 29.3 | 9.8 |
| 33.2 to 34.2 | 1.0 | 5.7 | 12.5 | 27.8 | 34.7 | 11.0 |
| 34.2 to 35.2 | 1.6 | 7.7 | 22.7 | 40.6 | 50.1 | 16.7 |
| 35.2 to 36.2 | 2.6 | 15.1 | 38.9 | 60.7 | 75.3 | 26.4 |
| 36.2 to 37.2 | 2.0 | 11.3 | 27.3 | 48.7 | 71.3 | 20.7 |
| 37.2 to 38.3 | 1.6 | 6.6 | 15.3 | 27.6 | 42.6 | 11.8 |
| 38.3 to 39.3 | 0.5 | 1.4 | 3.2 | 7.4 | 10.9 | 2.9 |

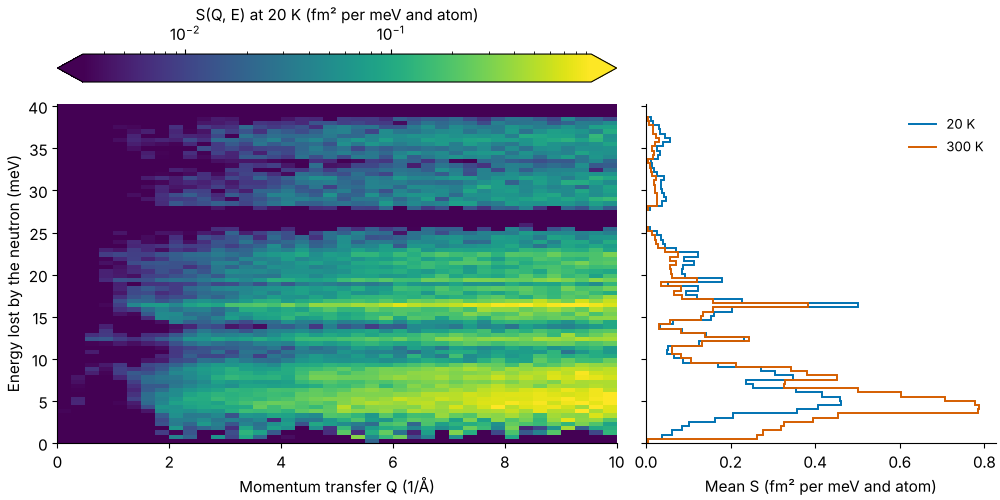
The coherent one-phonon scattering by a powder of F1 at 20 K (left, on a logarithmic scale), and its mean over Q from 2 to 10 1/Å at two temperatures (right). The speckle comes from sampling 100 vectors in each shell of Q.

These are the peaks of the mean spectrum at 20 K. A peak is a bin, 0.50 meV wide, that stands over three combined standard errors above the dip between it and any higher one. The search starts after the first bin that lies wholly above 0.1 THz, and at most the ten highest are listed.

| Energy (meV) | THz | S (fm² per meV and atom) | Standard error of S over ten batches of directions |
| --- | --- | --- | --- |
| 4.8 | 1.16 | 0.4600 | ±0.0098 |
| 7.8 | 1.89 | 0.3469 | ±0.0133 |
| 12.3 | 2.98 | 0.2324 | ±0.0053 |
| 16.4 | 3.96 | 0.5015 | ±0.0124 |
| 18.4 | 4.44 | 0.1229 | ±0.0045 |
| 19.4 | 4.69 | 0.1801 | ±0.0095 |
| 21.4 | 5.17 | 0.1131 | ±0.0032 |
| 22.4 | 5.42 | 0.1231 | ±0.0026 |
| 28.9 | 7.00 | 0.0463 | ±0.0041 |
| 36.0 | 8.70 | 0.0556 | ±0.0037 |

## Limits

As a test, six supercells were drawn from the harmonic phonons' own distribution of displacements, with zero-point motion. This is the rms force that the harmonic constants miss in them, as a share of the whole, at the first of 100, 300 and 600 K where it passes 40%. A large share need not shift an element's mean frequency much.

| T (K) | All atoms of F1 | F | Br | Rb | Ag | Cs |
| --- | --- | --- | --- | --- | --- | --- |
| 300 | 45% | 47% | 39% | 45% | 47% | 45% |

The bars cover the sampling alone. Incoherent scattering, absorption, scattering by several phonons and the modes' widths are left out, as is which Q and E an instrument can reach. In F1 45% of the rms force at 300 K isn't harmonic, so its values at that temperature and above are rough. No separate long-range electric term is added to the phonons, so the splitting of longitudinal from transverse optical modes is missing at Γ and rough near it.
